# The electronic structure of YMnCNO3, state by state (part 1 of 2)

The nominal charges in YMnCNO3 are Y +3, Mn +2, C +4, N -3 and O -2. A search with a learned interatomic potential found its low states, of which a few were chosen to stand for the rest. The states were relaxed in DFT (VASP 6.6.1, r²SCAN+rVV10, PAW, a cutoff of 600 eV, no spin-orbit coupling and no U), keeping their symmetry. They were picked by the potential's energies, as the lowest states of the close polymorphs and of some unlike ones, with samples of the orderings, so some low states are left out. The relaxations used a coarser k-mesh than the final energies and bands. Spins started parallel, so other magnetic orders weren't tried here. A structure is given by its space group, its conventional cell in Å and degrees, and one atom of each site, with its Wyckoff position and fractional coordinates. Wave vectors and meshes refer to the primitive cell that was calculated, which isn't always the one printed. An atom's neighbours are those within 1.2 times the distance of its nearest, with each distance scaled by the two atoms' covalent radii, and any within the sum of those radii.

F1-1, one ordering of polymorph F1, has 14 atoms in the cell that was calculated.
Its relaxation, from the learned potential's structure, with the volume in Å³/atom, the pressure in GPa, the largest force in eV/Å and the energy in meV/atom above the last step's:
12.281 +0.11 0.308 +1.28
12.227 -0.09 0.095 +0.14
12.218 +0.03 0.047 +0.09
12.226 +0.03 0.025 0.00
12.226 +0.02 0.008 0.00
Relaxed:
P1; a 3.522, b 6.992, c 7.783, α 68.2, β 78.7, γ 75.6
Y 0.559 0.920 0.202
Y 0.295 0.786 0.853
Mn 0.707 0.266 0.792
Mn 0.894 0.393 0.113
C 0.817 0.077 0.499
C 0.224 0.606 0.512
N 0.884 0.115 0.331
N 0.756 0.028 0.669
O 0.130 0.669 0.345
O 0.173 0.426 0.630
O 0.393 0.725 0.554
O 0.089 0.042 0.995
O 0.754 0.709 0.035
O 0.440 0.424 0.966
Y has 7 or 8 N/O at 2.19–2.64 Å; Mn has 4 or 5 N/O at 2.02–2.28 Å; C has 2 or 3 N/O at 1.22–1.30 Å.
By those neighbours, the Y polyhedra share corners, edges and faces with one another and form sheets; the Mn polyhedra share corners with one another and form chains; no two C share an anion. All the bonds between cations and anions together form a three-dimensional network.

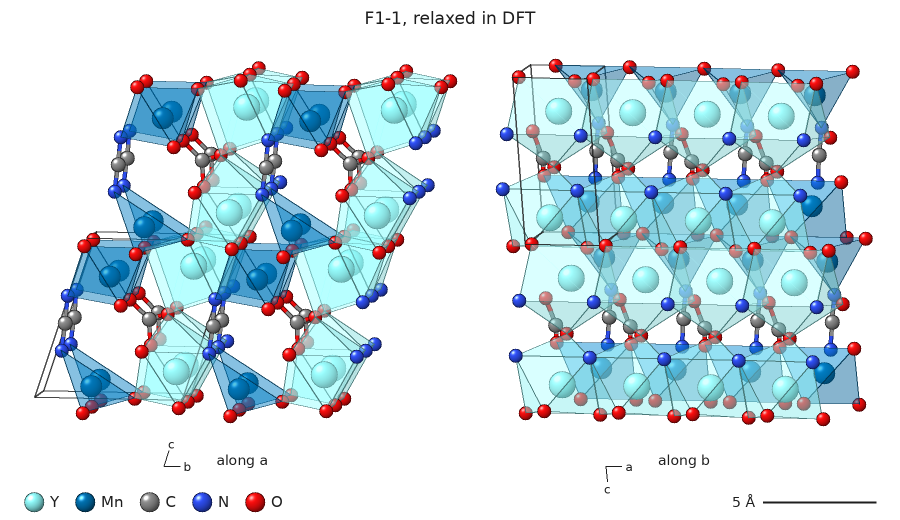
F1-1, relaxed in DFT, seen along a (left) and along b (right), with its conventional cell outlined. Polyhedra are drawn round Y and Mn.

Volume 12.23 Å³/atom. Energy +0.6 meV/atom above DFT's lowest, where the learned potential had +1.7 above its own lowest of these.
On the final k-mesh, 7×4×3, the largest force is 0.009 eV/Å.
The gap is 1.95 eV, and the smallest direct one 2.47 eV.
The valence top lies at Y in the up spin, and is, by the weights at the k-mesh's own edge, 61% Mn d, 30% O p and 3% N p. Its inverse masses along x, y and z are 0.22, 0.29 and 0.77 per electron mass.
The conduction bottom lies at T in the down spin, and is, by the weights at the k-mesh's own edge, 58% Mn d, 24% Y d, 6% O p and 4% C p. Its inverse masses along x, y and z are 0.57, 0.40 and 0.67 per electron mass.
The net moment's size is 10.00 μB for the 14 atoms, with O 0.01 to 0.17 and Mn 4.29 to 4.37 in the atoms' spheres.
The relaxation and the bands in r²SCAN+rVV10 took 1093 s on 60 CPU cores (AMD EPYC).
The bands nearest the valence top, in eV from it, for the up spin:
Γ: -2.17 -2.01 -1.96 -1.72 -1.63 -0.83 -0.37 -0.18 2.37 3.20 3.36 3.47 3.82 4.39 4.64 4.89
X: -2.37 -2.19 -2.02 -1.62 -1.57 -1.47 -0.70 -0.21 2.96 3.33 3.86 4.11 4.48 4.96 5.25 5.61
Y: -2.23 -2.11 -1.95 -1.79 -1.32 -1.02 -0.45 0.05 2.52 3.12 3.31 3.81 4.02 4.10 4.41 4.52
Z: -2.18 -2.09 -2.05 -1.73 -1.40 -0.79 -0.42 -0.26 2.76 3.16 3.35 3.74 4.07 4.29 4.33 4.86
R: -2.38 -2.17 -1.89 -1.65 -1.63 -1.51 -0.50 -0.48 3.06 3.17 3.97 4.26 4.43 5.16 5.19 5.44
T: -2.33 -2.08 -1.79 -1.75 -1.33 -0.99 -0.44 -0.05 2.82 3.16 3.57 3.67 4.10 4.23 4.40 4.97
U: -2.39 -2.25 -2.00 -1.78 -1.59 -1.27 -0.62 -0.27 3.28 3.47 3.65 4.05 4.18 5.11 5.29 5.46
V: -2.40 -2.19 -1.97 -1.70 -1.57 -1.38 -0.61 -0.41 3.19 3.47 3.79 4.04 4.21 5.14 5.26 5.48
0.25 of the way from Γ to X: -2.17 -2.02 -1.91 -1.73 -1.60 -0.87 -0.56 -0.20 2.57 3.21 3.40 3.56 3.79 4.48 4.79 5.02
0.5 of the way from Γ to X: -2.25 -2.08 -1.86 -1.71 -1.53 -1.15 -0.69 -0.28 2.90 3.16 3.51 3.92 4.08 4.41 4.98 5.20
0.75 of the way from Γ to X: -2.34 -2.16 -1.93 -1.65 -1.52 -1.44 -0.68 -0.27 2.97 3.24 3.77 4.09 4.37 4.82 5.03 5.38
0.25 of the way from Y to Γ: -2.21 -2.11 -1.94 -1.78 -1.38 -0.99 -0.43 0.01 2.52 3.12 3.27 3.76 4.04 4.13 4.42 4.58
0.5 of the way from Y to Γ: -2.19 -2.08 -1.93 -1.75 -1.49 -0.92 -0.40 -0.07 2.48 3.13 3.27 3.66 3.94 4.32 4.45 4.72
0.75 of the way from Y to Γ: -2.18 -2.04 -1.94 -1.73 -1.59 -0.86 -0.37 -0.15 2.40 3.17 3.31 3.55 3.85 4.38 4.59 4.83
0.25 of the way from Γ to Z: -2.18 -2.03 -1.96 -1.72 -1.59 -0.83 -0.38 -0.19 2.43 3.21 3.33 3.50 3.83 4.35 4.63 4.87
0.5 of the way from Γ to Z: -2.18 -2.06 -1.99 -1.72 -1.50 -0.81 -0.40 -0.22 2.58 3.24 3.28 3.59 3.85 4.28 4.56 4.84
0.75 of the way from Γ to Z: -2.18 -2.08 -2.03 -1.73 -1.43 -0.80 -0.41 -0.24 2.71 3.19 3.32 3.71 3.93 4.26 4.45 4.84
0.25 of the way from R to Γ: -2.34 -2.09 -1.85 -1.65 -1.59 -1.49 -0.60 -0.36 3.02 3.09 3.87 4.23 4.45 4.79 5.03 5.34
0.5 of the way from R to Γ: -2.26 -2.03 -1.82 -1.67 -1.61 -1.18 -0.64 -0.26 2.92 3.02 3.64 3.89 4.22 4.46 4.95 5.15
0.75 of the way from R to Γ: -2.20 -2.01 -1.92 -1.72 -1.60 -0.88 -0.53 -0.19 2.59 3.15 3.38 3.59 3.85 4.46 4.82 4.97
0.25 of the way from Γ to T: -2.18 -2.06 -1.92 -1.73 -1.57 -0.86 -0.38 -0.17 2.47 3.16 3.28 3.61 3.84 4.36 4.60 4.77
0.5 of the way from Γ to T: -2.26 -2.06 -1.87 -1.75 -1.46 -0.91 -0.40 -0.12 2.73 3.05 3.27 3.75 3.92 4.27 4.51 4.70
0.75 of the way from Γ to T: -2.31 -2.07 -1.81 -1.75 -1.36 -0.97 -0.43 -0.07 2.83 3.12 3.37 3.79 4.03 4.22 4.42 4.81
0.25 of the way from U to Γ: -2.35 -2.19 -1.95 -1.70 -1.56 -1.30 -0.66 -0.26 3.15 3.34 3.69 4.07 4.18 4.76 5.03 5.30
0.5 of the way from U to Γ: -2.25 -2.09 -1.93 -1.68 -1.47 -1.15 -0.70 -0.22 2.92 3.22 3.58 3.86 4.03 4.41 4.96 5.14
0.75 of the way from U to Γ: -2.18 -2.02 -1.94 -1.71 -1.58 -0.87 -0.56 -0.19 2.59 3.21 3.40 3.61 3.75 4.46 4.80 4.97
0.25 of the way from Γ to V: -2.17 -2.01 -1.91 -1.73 -1.60 -0.89 -0.53 -0.20 2.56 3.19 3.40 3.53 3.87 4.46 4.82 5.03
0.5 of the way from Γ to V: -2.26 -2.00 -1.89 -1.69 -1.55 -1.19 -0.60 -0.31 2.90 3.12 3.57 3.90 4.14 4.41 5.00 5.18
0.75 of the way from Γ to V: -2.38 -2.01 -1.96 -1.70 -1.57 -1.37 -0.58 -0.41 3.11 3.31 3.71 4.06 4.32 4.77 5.02 5.37
The bands nearest the valence top, in eV from it, for the down spin:
Γ: -4.15 -4.06 -3.75 -3.42 -3.06 -2.87 -2.66 -2.40 2.16 2.30 2.58 2.82 2.97 3.10 3.23 3.30
X: -3.85 -3.67 -3.53 -3.43 -3.33 -3.21 -2.98 -2.88 2.15 2.62 2.79 2.92 2.97 3.17 3.31 3.40
Y: -4.23 -4.07 -3.92 -3.45 -3.20 -3.03 -2.56 -2.39 2.23 2.52 2.81 2.86 2.92 3.10 3.27 3.30
Z: -4.02 -3.77 -3.56 -3.45 -3.26 -3.17 -3.11 -2.56 2.25 2.50 2.66 2.89 2.99 3.21 3.27 3.45
R: -4.01 -3.80 -3.64 -3.27 -3.19 -3.07 -3.03 -2.79 2.24 2.57 2.71 2.91 2.96 3.16 3.31 3.43
T: -3.94 -3.85 -3.60 -3.49 -3.34 -3.09 -2.92 -2.62 2.00 2.53 2.77 3.00 3.00 3.14 3.20 3.46
U: -4.03 -3.75 -3.72 -3.49 -3.28 -3.14 -2.86 -2.77 2.32 2.45 2.72 2.92 3.17 3.25 3.32 3.41
V: -3.90 -3.78 -3.46 -3.35 -3.24 -3.18 -3.03 -2.90 2.26 2.56 2.69 2.87 3.13 3.22 3.33 3.47
0.25 of the way from Γ to X: -4.19 -3.97 -3.75 -3.44 -3.12 -2.93 -2.73 -2.49 2.28 2.40 2.52 2.84 3.04 3.18 3.24 3.32
0.5 of the way from Γ to X: -4.00 -3.84 -3.70 -3.49 -3.34 -3.08 -2.80 -2.67 2.26 2.60 2.71 2.77 3.05 3.20 3.22 3.44
0.75 of the way from Γ to X: -3.90 -3.75 -3.54 -3.47 -3.41 -3.20 -2.92 -2.81 2.17 2.57 2.79 2.93 3.04 3.17 3.27 3.39
0.25 of the way from Y to Γ: -4.21 -4.04 -3.90 -3.46 -3.21 -2.98 -2.56 -2.40 2.22 2.49 2.77 2.83 2.93 3.13 3.24 3.29
0.5 of the way from Y to Γ: -4.19 -4.04 -3.83 -3.46 -3.18 -2.91 -2.59 -2.40 2.19 2.42 2.68 2.83 2.94 3.11 3.23 3.30
0.75 of the way from Y to Γ: -4.17 -4.06 -3.77 -3.43 -3.11 -2.87 -2.64 -2.40 2.17 2.33 2.61 2.82 2.96 3.10 3.23 3.31
0.25 of the way from Γ to Z: -4.15 -4.03 -3.75 -3.43 -3.09 -2.90 -2.67 -2.45 2.19 2.32 2.59 2.83 2.95 3.14 3.23 3.31
0.5 of the way from Γ to Z: -4.13 -3.94 -3.72 -3.45 -3.15 -2.99 -2.77 -2.53 2.23 2.40 2.62 2.85 2.94 3.19 3.25 3.33
0.75 of the way from Γ to Z: -4.07 -3.82 -3.63 -3.49 -3.21 -3.10 -2.98 -2.56 2.25 2.48 2.65 2.88 2.97 3.20 3.27 3.40
0.25 of the way from R to Γ: -3.99 -3.87 -3.64 -3.31 -3.23 -3.09 -3.02 -2.78 2.26 2.53 2.70 2.95 3.04 3.09 3.31 3.43
0.5 of the way from R to Γ: -4.01 -3.89 -3.61 -3.44 -3.29 -3.00 -2.90 -2.72 2.35 2.48 2.66 2.81 3.04 3.12 3.37 3.41
0.75 of the way from R to Γ: -4.08 -3.98 -3.77 -3.46 -3.09 -2.90 -2.75 -2.55 2.27 2.42 2.56 2.83 2.98 3.15 3.32 3.36
0.25 of the way from Γ to T: -4.17 -4.02 -3.74 -3.44 -3.11 -2.86 -2.66 -2.46 2.15 2.34 2.61 2.84 2.96 3.12 3.24 3.32
0.5 of the way from Γ to T: -4.12 -3.94 -3.71 -3.49 -3.21 -2.87 -2.71 -2.58 2.09 2.44 2.69 2.90 2.96 3.12 3.26 3.38
0.75 of the way from Γ to T: -3.99 -3.87 -3.65 -3.50 -3.33 -2.93 -2.89 -2.61 2.03 2.51 2.75 2.96 3.00 3.12 3.24 3.44
0.25 of the way from U to Γ: -3.97 -3.79 -3.65 -3.51 -3.27 -3.21 -2.86 -2.81 2.29 2.45 2.79 3.00 3.09 3.21 3.30 3.41
0.5 of the way from U to Γ: -3.95 -3.83 -3.60 -3.50 -3.36 -3.08 -2.84 -2.73 2.29 2.59 2.65 2.86 3.10 3.18 3.24 3.46
0.75 of the way from U to Γ: -4.10 -3.98 -3.74 -3.42 -3.15 -2.93 -2.73 -2.53 2.26 2.42 2.56 2.82 3.02 3.17 3.31 3.37
0.25 of the way from Γ to V: -4.14 -3.97 -3.79 -3.48 -3.07 -2.93 -2.74 -2.52 2.32 2.40 2.55 2.84 3.01 3.16 3.25 3.30
0.5 of the way from Γ to V: -4.03 -3.90 -3.72 -3.47 -3.16 -3.11 -2.85 -2.73 2.26 2.51 2.76 2.86 3.05 3.15 3.33 3.45
0.75 of the way from Γ to V: -3.89 -3.80 -3.57 -3.44 -3.25 -3.15 -2.96 -2.86 2.21 2.52 2.77 2.99 3.04 3.19 3.36 3.45
The density of states per eV and atom, smeared by 0.1 eV, against the energy in eV from the valence top. An orbital's share counts only what lies in the atoms' spheres. Energies with no states are left out. Columns: total, C p, N p, O p, Mn d, Y d, up, down.
-8.0: 0.09 0.02 0.00 0.04 0.00 0.00 0.03 0.06
-7.8: 0.06 0.01 0.02 0.01 0.00 0.00 0.05 0.01
-7.6: 0.27 0.04 0.11 0.01 0.01 0.01 0.24 0.03
-7.4: 0.48 0.09 0.18 0.02 0.01 0.01 0.23 0.25
-7.2: 0.52 0.10 0.18 0.03 0.01 0.01 0.26 0.26
-7.0: 0.41 0.09 0.12 0.03 0.01 0.01 0.13 0.27
-6.8: 0.17 0.04 0.05 0.01 0.00 0.00 0.06 0.11
-6.6: 0.16 0.04 0.05 0.01 0.00 0.00 0.08 0.08
-6.4: 0.09 0.02 0.03 0.00 0.00 0.00 0.02 0.06
-6.2: 0.09 0.00 0.01 0.04 0.01 0.00 0.08 0.01
-6.0: 0.28 0.00 0.01 0.13 0.03 0.01 0.28 0.00
-5.8: 0.35 0.00 0.01 0.17 0.04 0.01 0.31 0.04
-5.6: 0.61 0.01 0.01 0.31 0.06 0.02 0.35 0.26
-5.4: 0.61 0.01 0.01 0.31 0.06 0.03 0.34 0.27
-5.2: 0.67 0.01 0.02 0.35 0.07 0.03 0.41 0.26
-5.0: 0.71 0.01 0.02 0.39 0.05 0.04 0.38 0.34
-4.8: 0.86 0.01 0.02 0.48 0.06 0.05 0.44 0.42
-4.6: 0.92 0.01 0.03 0.51 0.07 0.05 0.47 0.45
-4.4: 0.76 0.01 0.03 0.42 0.06 0.04 0.37 0.40
-4.2: 0.77 0.01 0.04 0.42 0.06 0.04 0.35 0.42
-4.0: 0.81 0.00 0.05 0.43 0.07 0.03 0.38 0.42
-3.8: 0.72 0.00 0.06 0.38 0.06 0.02 0.32 0.40
-3.6: 0.69 0.00 0.07 0.34 0.07 0.02 0.34 0.35
-3.4: 0.72 0.00 0.09 0.34 0.07 0.03 0.34 0.38
-3.2: 0.72 0.00 0.10 0.36 0.06 0.02 0.34 0.38
-3.0: 0.56 0.00 0.09 0.27 0.03 0.01 0.18 0.38
-2.8: 0.39 0.00 0.08 0.18 0.02 0.01 0.04 0.34
-2.6: 0.41 0.00 0.05 0.10 0.18 0.01 0.24 0.17
-2.4: 0.63 0.00 0.02 0.09 0.43 0.01 0.60 0.04
-2.2: 0.40 0.00 0.01 0.05 0.28 0.00 0.40 0.00
-2.0: 0.42 0.00 0.02 0.05 0.29 0.01 0.42 0.00
-1.8: 0.35 0.00 0.01 0.05 0.23 0.01 0.35 0.00
-1.6: 0.31 0.00 0.01 0.05 0.20 0.00 0.31 0.00
-1.4: 0.26 0.00 0.02 0.05 0.16 0.00 0.26 0.00
-1.2: 0.13 0.00 0.01 0.02 0.08 0.00 0.13 0.00
-1.0: 0.10 0.00 0.00 0.02 0.06 0.00 0.10 0.00
-0.8: 0.14 0.00 0.00 0.03 0.08 0.00 0.14 0.00
-0.6: 0.21 0.00 0.01 0.04 0.12 0.00 0.21 0.00
-0.4: 0.15 0.00 0.00 0.03 0.08 0.00 0.15 0.00
-0.2: 0.19 0.00 0.00 0.05 0.11 0.00 0.19 0.00
0.0: 0.08 0.00 0.00 0.02 0.04 0.00 0.08 0.00
2.0: 0.03 0.00 0.00 0.00 0.01 0.00 0.00 0.03
2.2: 0.22 0.01 0.00 0.01 0.10 0.03 0.00 0.22
2.4: 0.27 0.01 0.00 0.01 0.12 0.03 0.01 0.27
2.6: 0.39 0.02 0.01 0.02 0.17 0.04 0.05 0.34
2.8: 0.53 0.03 0.01 0.03 0.24 0.06 0.10 0.43
3.0: 0.67 0.05 0.01 0.04 0.28 0.10 0.19 0.48
3.2: 0.84 0.06 0.01 0.06 0.34 0.13 0.27 0.57
3.4: 0.65 0.05 0.01 0.05 0.26 0.10 0.19 0.46
3.6: 0.53 0.04 0.01 0.04 0.17 0.10 0.18 0.34
3.8: 0.57 0.05 0.02 0.04 0.15 0.14 0.25 0.32
4.0: 0.61 0.06 0.02 0.05 0.17 0.14 0.24 0.37
4.2: 0.62 0.04 0.02 0.04 0.18 0.15 0.25 0.37
4.4: 0.69 0.03 0.02 0.05 0.17 0.22 0.31 0.38
4.6: 0.51 0.02 0.02 0.03 0.13 0.16 0.15 0.36
4.8: 0.49 0.02 0.01 0.04 0.10 0.17 0.14 0.35
5.0: 0.53 0.02 0.01 0.04 0.07 0.21 0.27 0.25
5.2: 0.59 0.03 0.02 0.04 0.05 0.26 0.30 0.30
5.4: 0.55 0.02 0.02 0.04 0.04 0.25 0.26 0.30
5.6: 0.42 0.02 0.01 0.03 0.03 0.20 0.16 0.26
5.8: 0.43 0.01 0.02 0.03 0.02 0.20 0.22 0.21
6.0: 0.52 0.02 0.03 0.03 0.03 0.24 0.24 0.29
6.2: 0.51 0.01 0.03 0.04 0.02 0.24 0.24 0.27
6.4: 0.56 0.01 0.03 0.04 0.02 0.28 0.30 0.26
6.6: 0.61 0.01 0.03 0.05 0.02 0.32 0.29 0.32
6.8: 0.48 0.01 0.03 0.04 0.01 0.23 0.22 0.26
7.0: 0.39 0.01 0.02 0.04 0.01 0.17 0.19 0.20
7.2: 0.37 0.01 0.02 0.04 0.01 0.15 0.17 0.20

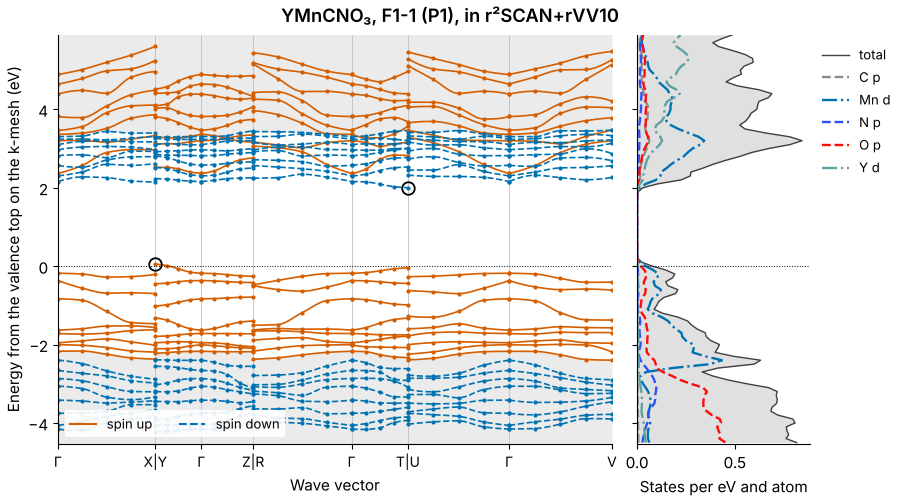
Bands and density of states of F1-1, in its cell of 14 atoms. The gap is 1.95 eV and indirect. The valence top lies at Y with most weight on Mn d, and the conduction bottom at T with most on Mn d. Dots are calculated levels and lines join them in order of energy; only 16 bands round the valence top were kept for each spin, and any others lie in the grey areas. Rings mark the band edges.

F1-5, an ordering of polymorph F1, has 42 atoms in the cell that was calculated.
Relaxed:
P1; a 8.391, b 8.582, c 8.664, α 67.3, β 73.6, γ 62.5
Y 0.919 0.819 0.238
Y 0.718 0.845 0.858
Y 0.280 0.143 0.778
Y 0.511 0.144 0.114
Y 0.525 0.813 0.535
Y 0.675 0.162 0.461
Mn 0.940 0.226 0.108
Mn 0.163 0.234 0.417
Mn 0.253 0.756 0.913
Mn 0.093 0.887 0.554
Mn 0.886 0.142 0.813
Mn 0.281 0.900 0.188
C 0.632 0.489 0.929
C 0.808 0.526 0.277
C 0.946 0.503 0.598
C 0.147 0.490 0.933
C 0.320 0.501 0.261
C 0.455 0.491 0.604
N 0.553 0.656 0.875
N 0.711 0.321 0.983
N 0.873 0.670 0.565
N 0.020 0.333 0.628
N 0.253 0.668 0.194
N 0.380 0.334 0.322
O 0.691 0.684 0.285
O 0.763 0.404 0.270
O 0.978 0.491 0.267
O 0.659 0.997 0.332
O 0.780 0.961 0.012
O 0.982 0.006 0.325
O 0.040 0.662 0.897
O 0.095 0.369 0.935
O 0.306 0.444 0.963
O 0.095 0.017 0.986
O 0.237 0.948 0.676
O 0.446 0.001 0.987
O 0.330 0.655 0.557
O 0.426 0.347 0.635
O 0.610 0.478 0.613
O 0.544 0.992 0.654
O 0.321 0.022 0.326
O 0.848 0.029 0.664
Y has 6 to 8 N/O at 2.15–2.64 Å (uncounted ones from 2.73); Mn has 4 to 6 N/O at 2.00–2.38 Å; C has 2 or 3 N/O at 1.21–1.30 Å.
By those neighbours, the Y polyhedra share corners, edges and faces with one another and form chains; the Mn polyhedra share corners and edges with one another and form chains; no two C share an anion. All the bonds between cations and anions together form a three-dimensional network.
Volume 12.05 Å³/atom. Energy +9.9 meV/atom above DFT's lowest, where the learned potential had +10.2 above its own lowest of these.
On the final k-mesh, 3×3×3, the largest force is 0.040 eV/Å.
The gap is 1.85 eV, and the smallest direct one 2.23 eV.
The valence top lies at k = (0.000, 0.000, 0.000) in the calculated cell's axes in the up spin, and is, by the weights at the k-mesh's own edge, 59% Mn d, 31% O p and 4% N p. Its inverse masses along x, y and z are 0.14, 0.22 and 0.42 per electron mass.
The conduction bottom lies at k = (0.333, 0.000, 0.000) in the calculated cell's axes in the down spin, and is, by the weights at the k-mesh's own edge, 76% Mn d, 6% Y d, 6% O p and 5% C p. Its inverse masses along x, y and z are 0.10, 0.06 and 0.12 per electron mass.
The net moment's size is 30.00 μB for the 42 atoms, with C 0.01 to 0.06, O 0.00 to 0.19 and Mn 4.31 to 4.36 in the atoms' spheres.
The relaxation and the bands in r²SCAN+rVV10 took 4927 s on 60 CPU cores (Intel(R) Xeon(R) Processor).

F1-SQS, a special quasirandom structure of polymorph F1, has 42 atoms in the cell that was calculated.
Relaxed:
P1; a 8.420, b 8.609, c 8.719, α 99.7, β 118.6, γ 102.6
Y 0.330 0.581 0.169
Y 0.049 0.192 0.786
Y 0.715 0.913 0.161
Y 0.851 0.520 0.847
Y 0.455 0.503 0.844
Y 0.230 0.838 0.860
Mn 0.739 0.861 0.789
Mn 0.150 0.932 0.176
Mn 0.569 0.145 0.869
Mn 0.424 0.215 0.149
Mn 0.851 0.543 0.243
Mn 0.018 0.265 0.163
C 0.156 0.007 0.518
C 0.297 0.676 0.499
C 0.424 0.361 0.465
C 0.636 0.042 0.492
C 0.790 0.698 0.501
C 0.978 0.360 0.520
N 0.246 0.037 0.686
N 0.061 0.980 0.352
N 0.521 0.381 0.626
N 0.324 0.340 0.298
N 0.867 0.733 0.668
N 0.710 0.665 0.333
O 0.284 0.682 0.641
O 0.145 0.622 0.334
O 0.461 0.719 0.514
O 0.737 0.712 0.950
O 0.796 0.055 0.003
O 0.134 0.720 0.029
O 0.694 0.076 0.666
O 0.466 0.017 0.366
O 0.770 0.035 0.458
O 0.134 0.038 0.973
O 0.033 0.377 0.980
O 0.506 0.048 0.049
O 0.894 0.394 0.605
O 0.904 0.346 0.348
O 0.136 0.331 0.608
O 0.354 0.368 0.991
O 0.432 0.709 0.010
O 0.703 0.399 0.984
Y has 6 to 8 N/O at 2.19–2.69 Å (uncounted ones from 2.65); Mn has 4 or 5 N/O at 1.97–2.32 Å; C has 2 or 3 N/O at 1.20–1.31 Å.
By those neighbours, the Y polyhedra share corners, edges and faces with one another and form a three-dimensional network; the Mn polyhedra share corners with one another and form chains; no two C share an anion. All the bonds between cations and anions together form a three-dimensional network.
Volume 12.22 Å³/atom. Energy +13.9 meV/atom above DFT's lowest, where the learned potential had +25.6 above its own lowest of these.
On the final k-mesh, 3×3×3, the largest force is 0.033 eV/Å.
The gap is 2.07 eV, and the smallest direct one 2.28 eV.
The valence top lies at k = (0.000, 0.000, 0.000) in the calculated cell's axes in the up spin, and is, by the weights at the k-mesh's own edge, 57% Mn d, 32% O p and 4% N p. Its inverse masses along x, y and z are 0.20, 0.30 and 0.14 per electron mass.
The conduction bottom lies at k = (0.000, 0.000, 0.000) in the calculated cell's axes in the down spin, and is, by the weights at the k-mesh's own edge, 73% Mn d, 8% C p, 6% Y d and 5% O p. Its inverse masses along x, y and z are 0.23, 0.29 and 0.23 per electron mass.
The net moment's size is 30.00 μB for the 42 atoms, with O 0.01 to 0.15 and Mn 4.28 to 4.35 in the atoms' spheres.
The relaxation and the bands in r²SCAN+rVV10 took 18772 s on 60 CPU cores (Intel(R) Xeon(R) Processor), not counting earlier runs of it.

F2-1, one ordering of polymorph F2, has 42 atoms in the cell that was calculated.
Its relaxation, from the learned potential's structure, with the volume in Å³/atom, the pressure in GPa, the largest force in eV/Å and the energy in meV/atom above the last step's:
11.961 +0.18 0.344 +0.93
11.931 -0.06 0.141 +0.07
11.929 +0.10 0.101 +0.03
11.941 -0.01 0.018 0.00
Relaxed:
P1; a 7.561, b 8.453, c 8.558, α 74.2, β 85.5, γ 72.3
Y 0.741 0.355 0.299
Y 0.050 0.846 0.931
Y 0.740 0.983 0.605
Y 0.692 0.872 0.216
Y 0.099 0.183 0.588
Y 0.713 0.233 0.889
Mn 0.077 0.492 0.228
Mn 0.122 0.331 0.901
Mn 0.077 0.675 0.564
Mn 0.076 0.042 0.229
Mn 0.782 0.608 0.917
Mn 0.726 0.569 0.562
C 0.372 0.695 0.331
C 0.410 0.157 0.298
C 0.407 0.359 0.620
C 0.402 0.843 0.669
C 0.403 0.023 0.915
C 0.417 0.475 0.014
N 0.543 0.640 0.330
N 0.202 0.753 0.331
N 0.575 0.308 0.600
N 0.239 0.406 0.645
N 0.572 0.991 0.922
N 0.233 0.059 0.906
O 0.285 0.595 0.048
O 0.880 0.024 0.086
O 0.924 0.427 0.434
O 0.934 0.101 0.429
O 0.586 0.145 0.303
O 0.289 0.276 0.345
O 0.368 0.043 0.248
O 0.808 0.787 0.459
O 0.902 0.077 0.750
O 0.930 0.746 0.762
O 0.544 0.712 0.722
O 0.424 0.992 0.600
O 0.237 0.831 0.684
O 0.866 0.417 0.782
O 0.878 0.688 0.096
O 0.978 0.334 0.117
O 0.390 0.359 0.957
O 0.590 0.459 0.043
Y has 6 or 7 N/O at 2.15–2.64 Å (uncounted ones from 2.73); Mn has 5 N/O at 2.01–2.48 Å; C has 2 or 3 N/O at 1.22–1.31 Å.
By those neighbours, the Y polyhedra share corners and edges with one another and form a three-dimensional network; the Mn polyhedra share corners and edges with one another and form sheets; no two C share an anion. All the bonds between cations and anions together form a three-dimensional network.

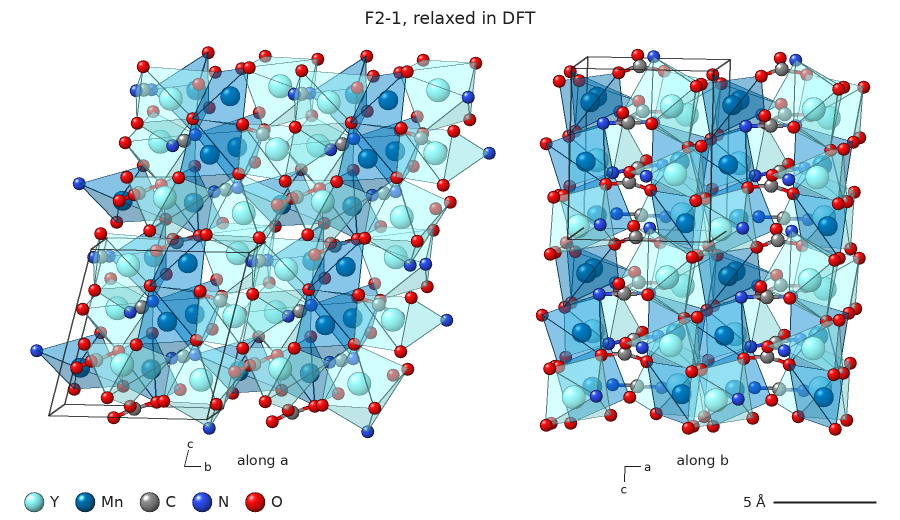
F2-1, relaxed in DFT, seen along a (left) and along b (right), with its conventional cell outlined. Polyhedra are drawn round Y and Mn.

Volume 11.94 Å³/atom. Energy +2.4 meV/atom above DFT's lowest, where the learned potential had +2.1 above its own lowest of these.
On the final k-mesh, 3×3×3, the largest force is 0.021 eV/Å.
The gap is 2.03 eV, and the smallest direct one 2.44 eV.
The valence top lies at k = (0.333, 0.000, 0.000) in the calculated cell's axes in the up spin, and is, by the weights at the k-mesh's own edge, 61% Mn d, 28% O p and 4% N p. Its inverse masses along x, y and z are 0.08, 0.08 and 0.21 per electron mass.
The conduction bottom lies at k = (0.333, -0.333, 0.333) in the calculated cell's axes in the down spin, and is, by the weights at the k-mesh's own edge, 71% Mn d, 12% Y d, 6% O p and 5% C p. Its inverse masses along x, y and z are 0.17, 0.20 and 0.19 per electron mass.
The net moment's size is 30.00 μB for the 42 atoms, with C 0.02 to 0.05, O 0.00 to 0.18 and Mn 4.33 to 4.36 in the atoms' spheres.
The relaxation and the bands in r²SCAN+rVV10 took 3978 s on 60 CPU cores (Intel(R) Xeon(R) Processor).
The density of states per eV and atom, smeared by 0.1 eV, against the energy in eV from the valence top. An orbital's share counts only what lies in the atoms' spheres. Energies with no states are left out. Columns: total, C p, N p, O p, Mn d, Y d, up, down.
-8.0: 0.30 0.01 0.09 0.01 0.01 0.01 0.16 0.13
-7.8: 0.21 0.00 0.07 0.00 0.00 0.00 0.04 0.17
-7.6: 0.06 0.01 0.02 0.00 0.00 0.00 0.03 0.03
-7.4: 0.12 0.02 0.03 0.01 0.00 0.00 0.08 0.04
-7.2: 0.14 0.02 0.04 0.01 0.00 0.00 0.06 0.08
-7.0: 0.27 0.04 0.09 0.02 0.01 0.01 0.22 0.05
-6.8: 0.56 0.09 0.19 0.05 0.01 0.01 0.32 0.24
-6.6: 0.52 0.09 0.17 0.05 0.01 0.01 0.19 0.33
-6.4: 0.29 0.05 0.07 0.05 0.01 0.01 0.13 0.17
-6.2: 0.30 0.03 0.05 0.10 0.01 0.01 0.22 0.08
-6.0: 0.41 0.03 0.04 0.17 0.02 0.01 0.23 0.18
-5.8: 0.51 0.02 0.03 0.25 0.03 0.02 0.30 0.20
-5.6: 0.54 0.01 0.01 0.29 0.04 0.02 0.35 0.19
-5.4: 0.60 0.01 0.02 0.32 0.05 0.02 0.38 0.22
-5.2: 0.74 0.01 0.02 0.40 0.06 0.03 0.43 0.31
-5.0: 0.82 0.01 0.02 0.44 0.07 0.04 0.45 0.37
-4.8: 0.82 0.01 0.02 0.46 0.07 0.04 0.44 0.38
-4.6: 0.77 0.01 0.02 0.43 0.06 0.04 0.39 0.38
-4.4: 0.75 0.01 0.03 0.42 0.05 0.04 0.35 0.40
-4.2: 0.77 0.01 0.03 0.44 0.05 0.04 0.35 0.42
-4.0: 0.73 0.01 0.03 0.41 0.05 0.04 0.33 0.41
-3.8: 0.67 0.00 0.03 0.37 0.06 0.03 0.34 0.33
-3.6: 0.63 0.00 0.04 0.33 0.06 0.03 0.32 0.31
-3.4: 0.60 0.00 0.06 0.29 0.07 0.02 0.30 0.31
-3.2: 0.56 0.00 0.07 0.25 0.08 0.02 0.28 0.28
-3.0: 0.50 0.00 0.06 0.23 0.07 0.02 0.20 0.30
-2.8: 0.46 0.00 0.07 0.16 0.10 0.01 0.20 0.26
-2.6: 0.49 0.00 0.10 0.09 0.18 0.01 0.24 0.25
-2.4: 0.60 0.00 0.09 0.07 0.31 0.01 0.42 0.18
-2.2: 0.53 0.00 0.07 0.06 0.30 0.01 0.43 0.10
-2.0: 0.46 0.00 0.03 0.06 0.30 0.01 0.45 0.01
-1.8: 0.46 0.00 0.02 0.07 0.30 0.01 0.46 0.00
-1.6: 0.25 0.00 0.01 0.04 0.16 0.00 0.25 0.00
-1.4: 0.14 0.00 0.01 0.02 0.08 0.00 0.14 0.00
-1.2: 0.13 0.00 0.01 0.02 0.08 0.00 0.13 0.00
-1.0: 0.17 0.00 0.01 0.03 0.10 0.00 0.17 0.00
-0.8: 0.17 0.00 0.01 0.03 0.10 0.00 0.17 0.00
-0.6: 0.19 0.00 0.01 0.04 0.11 0.00 0.19 0.00
-0.4: 0.19 0.00 0.01 0.04 0.11 0.00 0.19 0.00
-0.2: 0.14 0.00 0.01 0.03 0.08 0.00 0.14 0.00
0.0: 0.10 0.00 0.00 0.03 0.06 0.00 0.10 0.00
0.2: 0.01 0.00 0.00 0.00 0.00 0.00 0.01 0.00
2.0: 0.09 0.00 0.00 0.00 0.05 0.01 0.00 0.09
2.2: 0.19 0.01 0.00 0.01 0.10 0.01 0.00 0.19
2.4: 0.23 0.02 0.00 0.01 0.12 0.02 0.01 0.23
2.6: 0.38 0.04 0.00 0.03 0.15 0.04 0.08 0.30
2.8: 0.45 0.04 0.01 0.03 0.19 0.04 0.10 0.35
3.0: 0.55 0.05 0.01 0.03 0.24 0.05 0.11 0.43
3.2: 0.68 0.05 0.01 0.04 0.32 0.08 0.17 0.51
3.4: 0.69 0.05 0.01 0.04 0.32 0.08 0.17 0.52
3.6: 0.60 0.04 0.01 0.04 0.25 0.09 0.18 0.42
3.8: 0.54 0.03 0.01 0.03 0.19 0.12 0.20 0.34
4.0: 0.59 0.03 0.01 0.04 0.16 0.16 0.24 0.35
4.2: 0.57 0.03 0.02 0.04 0.13 0.18 0.25 0.32
4.4: 0.61 0.03 0.02 0.04 0.13 0.21 0.26 0.35
4.6: 0.58 0.03 0.02 0.04 0.11 0.21 0.24 0.35
4.8: 0.59 0.02 0.02 0.04 0.09 0.24 0.27 0.33
5.0: 0.61 0.02 0.02 0.05 0.08 0.26 0.29 0.32
5.2: 0.57 0.02 0.02 0.04 0.06 0.25 0.27 0.30
5.4: 0.63 0.03 0.03 0.05 0.06 0.28 0.28 0.36
5.6: 0.54 0.02 0.02 0.04 0.05 0.24 0.24 0.30
5.8: 0.48 0.02 0.02 0.03 0.03 0.21 0.21 0.27
6.0: 0.44 0.02 0.02 0.03 0.03 0.19 0.19 0.25
6.2: 0.40 0.02 0.02 0.03 0.02 0.17 0.18 0.21
6.4: 0.39 0.01 0.02 0.03 0.02 0.16 0.19 0.20
6.6: 0.46 0.02 0.03 0.04 0.02 0.20 0.23 0.23
6.8: 0.39 0.01 0.02 0.03 0.01 0.17 0.20 0.18
7.0: 0.41 0.01 0.02 0.04 0.01 0.18 0.21 0.20
7.2: 0.44 0.01 0.03 0.04 0.01 0.19 0.21 0.23
7.4: 0.39 0.01 0.03 0.04 0.01 0.16 0.21 0.19
7.6: 0.40 0.01 0.03 0.04 0.01 0.16 0.21 0.20
7.8: 0.39 0.01 0.03 0.04 0.01 0.15 0.19 0.19
8.0: 0.36 0.01 0.02 0.04 0.01 0.13 0.17 0.19

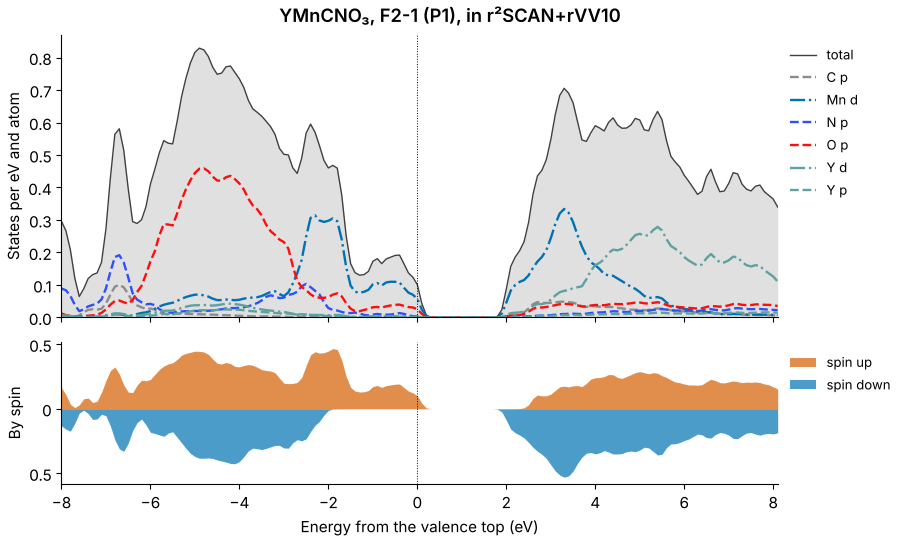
Density of states of F2-1, smeared by 0.1 eV. The gap on the k-mesh is 2.03 eV. The valence top has most weight on Mn d, and the conduction bottom on Mn d. No bands along a path were calculated for this cell of 42 atoms.

F2-31, an ordering of polymorph F2, has 42 atoms in the cell that was calculated.
The relaxation didn't finish. Its last structure:
P1; a 7.442, b 8.315, c 8.715, α 76.0, β 84.4, γ 73.1
Y 0.752 0.383 0.285
Y 0.750 0.006 0.606
Y 0.101 0.025 0.223
Y 0.734 0.664 0.912
Y 0.111 0.195 0.567
Y 0.742 0.214 0.929
Mn 0.064 0.870 0.910
Mn 0.088 0.542 0.249
Mn 0.117 0.337 0.899
Mn 0.724 0.835 0.250
Mn 0.077 0.671 0.578
Mn 0.722 0.562 0.576
C 0.377 0.668 0.348
C 0.423 0.151 0.281
C 0.415 0.358 0.641
C 0.393 0.870 0.629
C 0.421 0.003 0.921
C 0.388 0.473 0.011
N 0.544 0.633 0.370
N 0.206 0.708 0.328
N 0.585 0.316 0.623
N 0.242 0.401 0.660
N 0.590 0.976 0.895
N 0.250 0.032 0.945
O 0.227 0.580 0.018
O 0.898 0.963 0.095
O 0.940 0.439 0.439
O 0.927 0.122 0.418
O 0.568 0.197 0.293
O 0.254 0.247 0.302
O 0.437 0.006 0.247
O 0.812 0.793 0.477
O 0.929 0.098 0.753
O 0.943 0.767 0.769
O 0.503 0.735 0.712
O 0.433 0.017 0.594
O 0.236 0.870 0.581
O 0.843 0.446 0.793
O 0.835 0.625 0.143
O 0.938 0.282 0.088
O 0.404 0.333 0.967
O 0.539 0.499 0.050
Y has 6 or 7 N/O at 2.13–2.67 Å (uncounted ones from 2.68); Mn has 5 or 6 N/O at 2.04–2.47 Å; C has 2 or 3 N/O at 1.21–1.30 Å.
By those neighbours, the Y polyhedra share corners and edges with one another and form a three-dimensional network; the Mn polyhedra share corners and edges with one another and form sheets; no two C share an anion. All the bonds between cations and anions together form a three-dimensional network.
Volume 11.91 Å³/atom. Energy +13.4 meV/atom above DFT's lowest, where the learned potential had +13.5 above its own lowest of these.
On the final k-mesh, 3×3×3, the largest force is 0.048 eV/Å.
The gap is 2.05 eV, and the smallest direct one 2.38 eV.
The valence top lies at k = (0.000, 0.000, 0.000) in the calculated cell's axes in the up spin, and is, by the weights at the k-mesh's own edge, 60% Mn d, 22% O p and 12% N p. Its inverse masses along x, y and z are 0.01, 0.07 and 0.03 per electron mass.
The conduction bottom lies at k = (0.000, 0.333, 0.333) in the calculated cell's axes in the down spin, and is, by the weights at the k-mesh's own edge, 73% Mn d, 10% Y d, 6% C p and 3% O p. Its inverse masses along x, y and z are 0.11, -0.02 and 0.04 per electron mass.
The net moment's size is 30.00 μB for the 42 atoms, with Y 0.03 to 0.05, Mn 4.33 to 4.36, C 0.01 to 0.06 and O 0.01 to 0.16 in the atoms' spheres.
The relaxation and the bands in r²SCAN+rVV10 took 21162 s on 60 CPU cores (Intel(R) Xeon(R) Processor).

F2-7, an ordering of polymorph F2, has 42 atoms in the cell that was calculated.
Its relaxation, from the learned potential's structure, with the volume in Å³/atom, the pressure in GPa, the largest force in eV/Å and the energy in meV/atom above the last step's:
11.907 -0.06 0.332 +1.81
11.837 -0.16 0.224 +0.48
11.801 +0.04 0.153 +0.32
11.818 +0.07 0.095 +0.09
11.830 -0.01 0.135 +0.08
11.826 -0.03 0.094 +0.04
11.822 0.00 0.059 +0.02
11.824 -0.01 0.021 0.00
Relaxed:
P1; a 7.492, b 8.373, c 8.621, α 75.6, β 83.7, γ 71.6
Y 0.755 0.370 0.293
Y 0.089 0.410 0.910
Y 0.741 0.994 0.607
Y 0.695 0.853 0.230
Y 0.085 0.193 0.602
Y 0.758 0.202 0.944
Mn 0.057 0.840 0.908
Mn 0.088 0.551 0.264
Mn 0.086 0.687 0.570
Mn 0.078 0.019 0.235
Mn 0.698 0.698 0.928
Mn 0.737 0.565 0.581
C 0.379 0.682 0.350
C 0.413 0.167 0.265
C 0.412 0.359 0.602
C 0.396 0.855 0.656
C 0.402 0.031 0.913
C 0.410 0.486 0.005
N 0.546 0.641 0.372
N 0.208 0.727 0.329
N 0.576 0.296 0.565
N 0.245 0.421 0.639
N 0.574 0.964 0.939
N 0.237 0.097 0.886
O 0.240 0.587 0.020
O 0.921 0.943 0.096
O 0.937 0.432 0.438
O 0.936 0.105 0.433
O 0.593 0.157 0.246
O 0.292 0.298 0.301
O 0.370 0.035 0.248
O 0.819 0.789 0.466
O 0.901 0.060 0.763
O 0.939 0.704 0.788
O 0.536 0.728 0.723
O 0.421 0.002 0.587
O 0.231 0.840 0.663
O 0.876 0.387 0.770
O 0.849 0.614 0.131
O 0.940 0.268 0.098
O 0.428 0.357 0.944
O 0.553 0.510 0.052
Y has 5 to 8 N/O at 2.17–2.64 Å (uncounted ones from 2.62); Mn has 5 N/O at 2.03–2.36 Å; C has 2 or 3 N/O at 1.21–1.32 Å.
By those neighbours, the Y polyhedra share corners, edges and faces with one another and form a three-dimensional network; the Mn polyhedra share corners and edges with one another and form chains; no two C share an anion. All the bonds between cations and anions together form a three-dimensional network.

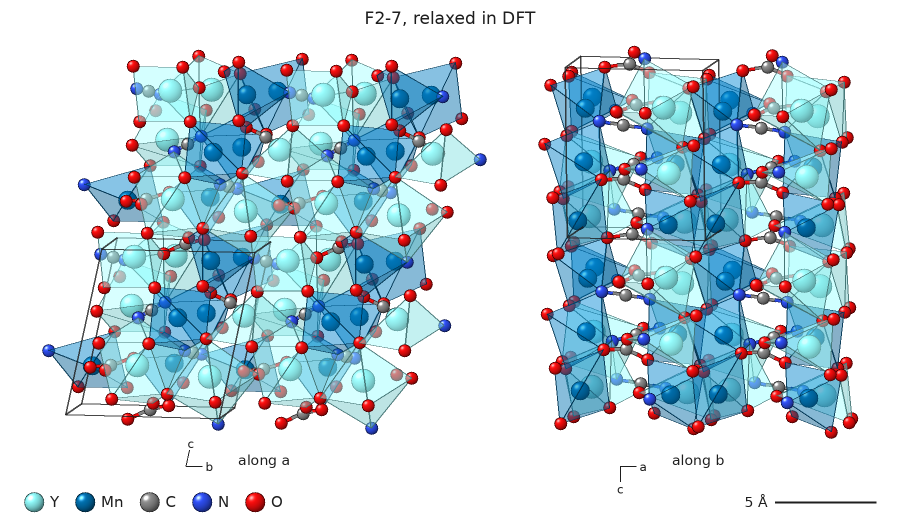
F2-7, relaxed in DFT, seen along a (left) and along b (right), with its conventional cell outlined. Polyhedra are drawn round Y and Mn.

Volume 11.82 Å³/atom. Energy +5.4 meV/atom above DFT's lowest, where the learned potential had +8.2 above its own lowest of these.
On the final k-mesh, 3×3×3, the largest force is 0.022 eV/Å.
The gap is 1.95 eV, and the smallest direct one 2.51 eV.
The valence top lies at k = (-0.333, -0.333, 0.333) in the calculated cell's axes in the up spin, and is, by the weights at the k-mesh's own edge, 61% Mn d, 26% O p and 7% N p. Its inverse masses along x, y and z are 0.16, 0.08 and 0.27 per electron mass.
The conduction bottom lies at k = (-0.333, 0.333, 0.333) in the calculated cell's axes in the down spin, and is, by the weights at the k-mesh's own edge, 74% Mn d, 12% Y d, 4% C p and 3% O p. Its inverse masses along x, y and z are 0.14, 0.18 and 0.15 per electron mass.
The net moment's size is 30.00 μB for the 42 atoms, with C 0.01 to 0.06, O 0.01 to 0.15 and Mn 4.32 to 4.36 in the atoms' spheres.
The relaxation and the bands in r²SCAN+rVV10 took 5499 s on 60 CPU cores (AMD EPYC).
The density of states per eV and atom, smeared by 0.1 eV, against the energy in eV from the valence top. An orbital's share counts only what lies in the atoms' spheres. Energies with no states are left out. Columns: total, C p, N p, O p, Mn d, Y d, up, down.
-8.0: 0.25 0.01 0.07 0.02 0.01 0.01 0.14 0.12
-7.8: 0.17 0.01 0.05 0.01 0.00 0.00 0.04 0.13
-7.6: 0.20 0.03 0.07 0.01 0.01 0.00 0.17 0.03
-7.4: 0.22 0.04 0.07 0.01 0.01 0.00 0.10 0.12
-7.2: 0.18 0.03 0.06 0.01 0.00 0.00 0.05 0.13
-7.0: 0.19 0.03 0.06 0.01 0.00 0.00 0.10 0.09
-6.8: 0.34 0.05 0.12 0.03 0.01 0.01 0.21 0.13
-6.6: 0.45 0.08 0.14 0.05 0.01 0.01 0.23 0.22
-6.4: 0.31 0.05 0.08 0.05 0.01 0.01 0.09 0.21
-6.2: 0.32 0.02 0.04 0.12 0.02 0.01 0.27 0.05
-6.0: 0.44 0.03 0.04 0.19 0.03 0.01 0.29 0.15
-5.8: 0.55 0.02 0.04 0.26 0.04 0.02 0.32 0.23
-5.6: 0.59 0.01 0.02 0.31 0.05 0.02 0.37 0.22
-5.4: 0.65 0.01 0.02 0.35 0.05 0.02 0.39 0.26
-5.2: 0.70 0.01 0.02 0.38 0.05 0.03 0.35 0.35
-5.0: 0.70 0.01 0.02 0.38 0.05 0.03 0.37 0.32
-4.8: 0.81 0.01 0.02 0.45 0.06 0.04 0.43 0.38
-4.6: 0.78 0.01 0.03 0.43 0.06 0.04 0.39 0.38
-4.4: 0.77 0.01 0.03 0.42 0.07 0.04 0.39 0.38
-4.2: 0.77 0.01 0.04 0.42 0.06 0.04 0.38 0.40
-4.0: 0.66 0.01 0.03 0.36 0.05 0.03 0.29 0.37
-3.8: 0.65 0.00 0.04 0.35 0.06 0.03 0.30 0.35
-3.6: 0.69 0.00 0.05 0.36 0.07 0.03 0.35 0.34
-3.4: 0.62 0.00 0.05 0.31 0.07 0.03 0.32 0.30
-3.2: 0.54 0.00 0.05 0.27 0.07 0.02 0.25 0.30
-3.0: 0.50 0.00 0.06 0.21 0.09 0.02 0.22 0.28
-2.8: 0.55 0.00 0.07 0.19 0.15 0.02 0.26 0.30
-2.6: 0.44 0.00 0.06 0.11 0.17 0.01 0.26 0.18
-2.4: 0.49 0.00 0.07 0.08 0.24 0.01 0.35 0.14
-2.2: 0.57 0.00 0.08 0.07 0.30 0.01 0.45 0.12
-2.0: 0.46 0.00 0.05 0.06 0.26 0.01 0.40 0.06
-1.8: 0.36 0.00 0.02 0.05 0.23 0.01 0.36 0.00
-1.6: 0.40 0.00 0.03 0.06 0.25 0.01 0.40 0.00
-1.4: 0.25 0.00 0.02 0.04 0.15 0.00 0.25 0.00
-1.2: 0.15 0.00 0.01 0.02 0.09 0.00 0.15 0.00
-1.0: 0.15 0.00 0.01 0.03 0.09 0.00 0.15 0.00
-0.8: 0.08 0.00 0.00 0.02 0.05 0.00 0.08 0.00
-0.6: 0.10 0.00 0.01 0.02 0.06 0.00 0.10 0.00
-0.4: 0.17 0.00 0.01 0.04 0.10 0.00 0.17 0.00
-0.2: 0.20 0.00 0.01 0.05 0.11 0.00 0.20 0.00
0.0: 0.10 0.00 0.01 0.02 0.06 0.00 0.10 0.00
0.2: 0.01 0.00 0.00 0.00 0.00 0.00 0.01 0.00
1.8: 0.02 0.00 0.00 0.00 0.01 0.00 0.00 0.02
2.0: 0.16 0.01 0.00 0.00 0.09 0.02 0.00 0.16
2.2: 0.19 0.01 0.00 0.01 0.10 0.02 0.00 0.19
2.4: 0.33 0.02 0.00 0.02 0.18 0.02 0.01 0.32
2.6: 0.43 0.05 0.01 0.03 0.18 0.03 0.09 0.34
2.8: 0.41 0.04 0.01 0.03 0.18 0.03 0.08 0.32
3.0: 0.45 0.04 0.01 0.03 0.20 0.03 0.10 0.34
3.2: 0.56 0.04 0.01 0.03 0.28 0.05 0.12 0.44
3.4: 0.65 0.04 0.01 0.04 0.32 0.07 0.16 0.48
3.6: 0.54 0.04 0.01 0.03 0.23 0.09 0.17 0.37
3.8: 0.57 0.04 0.01 0.04 0.18 0.13 0.22 0.35
4.0: 0.63 0.04 0.02 0.04 0.15 0.18 0.27 0.36
4.2: 0.62 0.04 0.02 0.04 0.14 0.19 0.27 0.35
4.4: 0.63 0.03 0.02 0.04 0.13 0.21 0.27 0.36
4.6: 0.57 0.03 0.02 0.04 0.10 0.22 0.27 0.31
4.8: 0.65 0.03 0.02 0.05 0.09 0.27 0.30 0.34
5.0: 0.60 0.02 0.02 0.04 0.08 0.26 0.26 0.34
5.2: 0.59 0.02 0.02 0.04 0.07 0.26 0.24 0.36
5.4: 0.52 0.02 0.02 0.04 0.05 0.22 0.22 0.30
5.6: 0.51 0.02 0.02 0.04 0.04 0.23 0.24 0.28
5.8: 0.51 0.02 0.02 0.04 0.03 0.23 0.24 0.27
6.0: 0.47 0.02 0.02 0.04 0.03 0.21 0.22 0.25
6.2: 0.51 0.02 0.02 0.04 0.02 0.23 0.24 0.26
6.4: 0.51 0.02 0.02 0.04 0.02 0.23 0.25 0.26
6.6: 0.48 0.01 0.03 0.04 0.01 0.22 0.24 0.24
6.8: 0.43 0.01 0.02 0.04 0.01 0.19 0.20 0.23
7.0: 0.38 0.01 0.02 0.04 0.01 0.17 0.19 0.19
7.2: 0.41 0.01 0.03 0.04 0.01 0.17 0.23 0.19
7.4: 0.39 0.01 0.03 0.04 0.01 0.15 0.18 0.21
7.6: 0.38 0.01 0.03 0.04 0.01 0.14 0.20 0.18
7.8: 0.34 0.01 0.02 0.03 0.01 0.12 0.17 0.17
8.0: 0.31 0.01 0.02 0.03 0.01 0.09 0.16 0.14

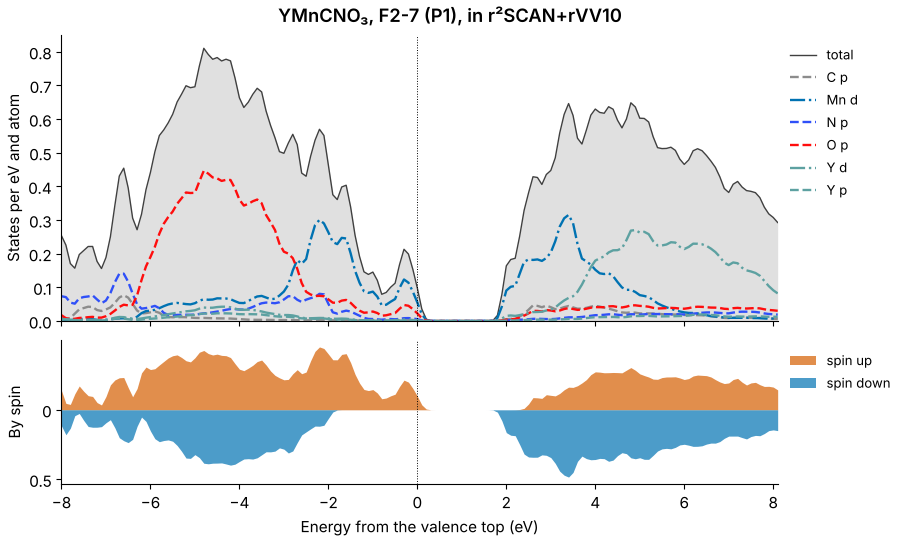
Density of states of F2-7, smeared by 0.1 eV. The gap on the k-mesh is 1.95 eV. The valence top has most weight on Mn d, and the conduction bottom on Mn d. No bands along a path were calculated for this cell of 42 atoms.

F3-1, one ordering of polymorph F3, has 28 atoms in the cell that was calculated.
Its relaxation, from the learned potential's structure, with the volume in Å³/atom, the pressure in GPa, the largest force in eV/Å and the energy in meV/atom above the last step's:
12.106 +0.12 0.256 +1.13
12.073 -0.02 0.080 +0.07
12.083 -0.01 0.071 +0.14
12.082 +0.04 0.038 0.00
Relaxed:
P1; a 3.491, b 8.897, c 11.223, α 83.0, β 82.0, γ 80.1
Y 0.422 0.404 0.827
Y 0.562 0.549 0.360
Y 0.940 0.903 0.299
Y 0.087 0.052 0.850
Mn 0.576 0.827 0.060
Mn 0.712 0.181 0.090
Mn 0.091 0.304 0.573
Mn 0.902 0.639 0.595
C 0.844 0.491 0.071
C 0.750 0.732 0.821
C 0.300 0.939 0.562
C 0.193 0.244 0.307
N 0.840 0.606 0.785
N 0.660 0.858 0.859
N 0.240 0.151 0.231
N 0.143 0.337 0.381
O 0.873 0.390 0.992
O 0.511 0.462 0.576
O 0.011 0.289 0.754
O 0.992 0.612 0.040
O 0.503 0.165 0.926
O 0.669 0.455 0.175
O 0.365 0.966 0.446
O 0.001 0.959 0.073
O 0.983 0.675 0.416
O 0.202 0.053 0.628
O 0.514 0.779 0.242
O 0.329 0.802 0.613
Y has 7 N/O at 2.17–2.59 Å; Mn has 4 or 5 N/O at 1.99–2.30 Å; C has 2 or 3 N/O at 1.22–1.32 Å.
By those neighbours, the Y polyhedra share corners, edges and faces with one another and form chains; the Mn polyhedra share corners with one another and form chains; no two C share an anion. All the bonds between cations and anions together form a three-dimensional network.

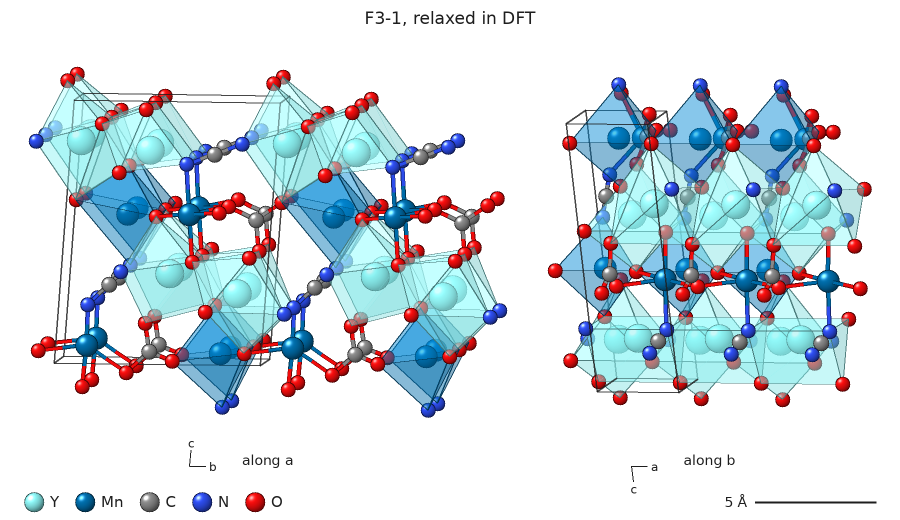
F3-1, relaxed in DFT, seen along a (left) and along b (right), with its conventional cell outlined. Polyhedra are drawn round Y and Mn where four to nine neighbours enclose it.

Volume 12.08 Å³/atom. Energy +1.8 meV/atom above DFT's lowest, where the learned potential had +2.2 above its own lowest of these.
On the final k-mesh, 7×3×2, the largest force is 0.037 eV/Å.
The gap is 1.60 eV, and the smallest direct one 2.32 eV.
The valence top lies at T in the up spin, and is, by the weights at the k-mesh's own edge, 61% Mn d, 26% O p and 7% N p. Its inverse masses along x, y and z are 0.17, 0.22 and 0.17 per electron mass.
The conduction bottom lies at V in the down spin, and is, by the weights at the k-mesh's own edge, 87% Mn d, 4% Y d and 3% O p. Its inverse masses along x, y and z are 0.65, 0.37 and 0.03 per electron mass.
The net moment's size is 20.00 μB for the 28 atoms, with C 0.02 to 0.05, O 0.00 to 0.21 and Mn 4.33 to 4.36 in the atoms' spheres.
The relaxation and the bands in r²SCAN+rVV10 took 1822 s on 60 CPU cores (Intel(R) Xeon(R) Processor).
The bands nearest the valence top, in eV from it, for the up spin:
Γ: -1.69 -1.55 -1.49 -1.31 -0.76 -0.50 -0.34 -0.05 2.27 2.89 3.09 3.14 3.23 3.46 3.55 3.66
X: -1.73 -1.56 -1.46 -1.33 -0.76 -0.54 -0.35 -0.02 2.51 2.67 2.99 3.11 3.27 3.49 3.68 3.71
Y: -1.73 -1.47 -1.25 -1.15 -0.90 -0.51 -0.40 -0.12 2.59 2.78 3.02 3.15 3.27 3.49 3.54 3.64
Z: -1.79 -1.50 -1.48 -1.39 -1.10 -0.81 -0.38 -0.03 2.54 3.05 3.06 3.40 3.69 3.83 4.14 4.31
R: -1.77 -1.60 -1.48 -1.45 -1.02 -0.82 -0.35 -0.02 2.53 3.10 3.24 3.44 3.56 3.74 4.13 4.25
T: -1.76 -1.63 -1.47 -1.44 -1.05 -0.86 -0.35 0.00 2.55 3.08 3.18 3.46 3.57 3.78 4.09 4.29
U: -1.78 -1.50 -1.45 -1.42 -1.06 -0.82 -0.42 -0.01 2.51 3.02 3.09 3.49 3.72 3.79 4.13 4.22
V: -1.76 -1.48 -1.25 -1.13 -0.91 -0.58 -0.47 -0.01 2.56 2.77 3.00 3.16 3.34 3.53 3.58 3.65
0.5 of the way from Γ to X: -1.71 -1.55 -1.48 -1.32 -0.76 -0.52 -0.34 -0.04 2.36 2.83 3.00 3.15 3.26 3.45 3.62 3.70
0.5 of the way from Y to Γ: -1.70 -1.49 -1.34 -1.26 -0.83 -0.51 -0.37 -0.08 2.40 2.88 3.04 3.12 3.27 3.46 3.57 3.67
0.5 of the way from Γ to Z: -1.72 -1.61 -1.55 -1.31 -0.88 -0.61 -0.46 -0.06 2.63 3.03 3.25 3.40 3.53 3.69 3.79 3.88
0.5 of the way from R to Γ: -1.68 -1.63 -1.56 -1.37 -0.83 -0.58 -0.46 -0.06 2.67 3.04 3.19 3.40 3.57 3.66 3.77 3.82
0.5 of the way from Γ to T: -1.69 -1.64 -1.55 -1.38 -0.84 -0.57 -0.47 -0.06 2.65 3.07 3.25 3.38 3.48 3.65 3.81 3.87
0.5 of the way from U to Γ: -1.72 -1.61 -1.55 -1.30 -0.87 -0.62 -0.45 -0.07 2.64 3.04 3.24 3.44 3.50 3.70 3.75 3.87
0.5 of the way from Γ to V: -1.71 -1.49 -1.32 -1.28 -0.83 -0.53 -0.38 -0.06 2.41 2.81 3.08 3.15 3.28 3.44 3.56 3.70
The bands nearest the valence top, in eV from it, for the down spin:
Γ: -3.30 -3.27 -3.24 -3.03 -2.85 -2.76 -2.64 -2.61 1.69 1.97 2.08 2.23 2.47 2.63 2.70 2.83
X: -3.39 -3.28 -3.05 -2.92 -2.86 -2.76 -2.71 -2.63 1.69 2.04 2.08 2.29 2.48 2.63 2.69 2.79
Y: -3.44 -3.37 -3.08 -2.97 -2.93 -2.78 -2.68 -2.66 1.61 1.98 2.23 2.36 2.44 2.61 2.74 2.85
Z: -3.42 -3.35 -3.27 -3.20 -3.13 -2.98 -2.94 -2.85 2.12 2.17 2.32 2.41 2.60 2.76 2.83 2.86
R: -3.41 -3.34 -3.31 -3.19 -3.17 -3.03 -2.87 -2.83 2.15 2.16 2.34 2.41 2.58 2.77 2.84 2.88
T: -3.38 -3.32 -3.24 -3.20 -3.08 -3.00 -2.96 -2.85 2.09 2.13 2.36 2.48 2.67 2.70 2.80 2.86
U: -3.43 -3.32 -3.26 -3.18 -3.09 -3.06 -2.87 -2.85 2.01 2.16 2.38 2.55 2.66 2.73 2.77 2.85
V: -3.49 -3.34 -3.30 -3.05 -2.92 -2.84 -2.66 -2.47 1.61 2.01 2.20 2.39 2.52 2.58 2.63 2.77
0.5 of the way from Γ to X: -3.33 -3.27 -3.11 -3.00 -2.85 -2.76 -2.66 -2.62 1.69 2.00 2.08 2.25 2.47 2.63 2.70 2.81
0.5 of the way from Y to Γ: -3.36 -3.31 -3.15 -3.01 -2.89 -2.77 -2.67 -2.62 1.65 1.98 2.17 2.25 2.44 2.62 2.74 2.85
0.5 of the way from Γ to Z: -3.47 -3.35 -3.21 -3.10 -3.04 -2.90 -2.84 -2.81 1.93 2.20 2.33 2.36 2.55 2.61 2.66 2.78
0.5 of the way from R to Γ: -3.42 -3.31 -3.26 -3.16 -2.98 -2.96 -2.87 -2.76 1.92 2.20 2.31 2.45 2.54 2.64 2.67 2.75
0.5 of the way from Γ to T: -3.47 -3.30 -3.23 -3.14 -3.04 -2.98 -2.84 -2.74 1.92 2.23 2.29 2.42 2.53 2.61 2.67 2.77
0.5 of the way from U to Γ: -3.51 -3.31 -3.21 -3.19 -2.99 -2.89 -2.84 -2.80 1.93 2.18 2.33 2.41 2.55 2.59 2.65 2.75
0.5 of the way from Γ to V: -3.42 -3.33 -3.28 -3.03 -2.89 -2.76 -2.69 -2.52 1.65 2.01 2.19 2.25 2.46 2.61 2.71 2.81
The density of states per eV and atom, smeared by 0.1 eV, against the energy in eV from the valence top. An orbital's share counts only what lies in the atoms' spheres. Energies with no states are left out. Columns: total, C p, N p, O p, Mn d, Y d, up, down.
-8.0: 0.05 0.01 0.00 0.02 0.00 0.00 0.01 0.04
-7.8: 0.14 0.02 0.05 0.01 0.01 0.00 0.14 0.00
-7.6: 0.35 0.06 0.13 0.02 0.01 0.01 0.25 0.09
-7.4: 0.48 0.09 0.17 0.03 0.01 0.01 0.20 0.28
-7.2: 0.42 0.08 0.14 0.03 0.01 0.01 0.17 0.25
-7.0: 0.32 0.06 0.10 0.03 0.00 0.01 0.15 0.16
-6.8: 0.24 0.05 0.08 0.02 0.00 0.01 0.09 0.15
-6.6: 0.14 0.03 0.05 0.01 0.00 0.00 0.05 0.09
-6.4: 0.06 0.01 0.02 0.00 0.00 0.00 0.01 0.04
-6.2: 0.12 0.00 0.01 0.05 0.01 0.01 0.11 0.01
-6.0: 0.29 0.00 0.01 0.13 0.03 0.01 0.29 0.00
-5.8: 0.47 0.01 0.01 0.23 0.04 0.02 0.33 0.13
-5.6: 0.68 0.01 0.02 0.34 0.06 0.03 0.37 0.31
-5.4: 0.69 0.01 0.02 0.35 0.07 0.03 0.43 0.26
-5.2: 0.75 0.01 0.02 0.39 0.07 0.04 0.46 0.29
-5.0: 0.79 0.01 0.02 0.43 0.06 0.04 0.44 0.35
-4.8: 0.89 0.01 0.03 0.50 0.07 0.05 0.43 0.46
-4.6: 0.80 0.01 0.03 0.44 0.06 0.04 0.40 0.40
-4.4: 0.75 0.01 0.03 0.42 0.06 0.04 0.36 0.40
-4.2: 0.76 0.01 0.04 0.41 0.06 0.03 0.35 0.41
-4.0: 0.81 0.01 0.06 0.43 0.07 0.03 0.38 0.42
-3.8: 0.75 0.00 0.07 0.39 0.06 0.03 0.36 0.39
-3.6: 0.72 0.00 0.10 0.34 0.06 0.03 0.30 0.41
-3.4: 0.68 0.00 0.12 0.28 0.08 0.02 0.32 0.36
-3.2: 0.68 0.00 0.10 0.30 0.08 0.02 0.33 0.35
-3.0: 0.53 0.00 0.07 0.26 0.06 0.01 0.18 0.35
-2.8: 0.43 0.00 0.06 0.18 0.09 0.01 0.12 0.31
-2.6: 0.49 0.00 0.03 0.09 0.29 0.01 0.40 0.09
-2.4: 0.55 0.00 0.01 0.07 0.39 0.01 0.54 0.01
-2.2: 0.48 0.00 0.02 0.07 0.33 0.01 0.48 0.00
-2.0: 0.36 0.00 0.02 0.06 0.24 0.00 0.36 0.00
-1.8: 0.25 0.00 0.01 0.04 0.16 0.00 0.25 0.00
-1.6: 0.30 0.00 0.01 0.05 0.19 0.00 0.30 0.00
-1.4: 0.21 0.00 0.01 0.04 0.13 0.00 0.21 0.00
-1.2: 0.09 0.00 0.01 0.02 0.05 0.00 0.09 0.00
-1.0: 0.08 0.00 0.00 0.02 0.05 0.00 0.08 0.00
-0.8: 0.13 0.00 0.00 0.03 0.07 0.00 0.13 0.00
-0.6: 0.15 0.00 0.00 0.04 0.08 0.00 0.15 0.00
-0.4: 0.15 0.00 0.00 0.04 0.08 0.00 0.15 0.00
-0.2: 0.06 0.00 0.00 0.01 0.04 0.00 0.06 0.00
0.0: 0.13 0.00 0.01 0.03 0.07 0.00 0.13 0.00
0.2: 0.01 0.00 0.00 0.00 0.01 0.00 0.01 0.00
1.6: 0.03 0.00 0.00 0.00 0.02 0.00 0.00 0.03
1.8: 0.06 0.00 0.00 0.00 0.03 0.00 0.00 0.06
2.0: 0.15 0.01 0.00 0.01 0.07 0.01 0.00 0.15
2.2: 0.25 0.01 0.00 0.01 0.11 0.03 0.00 0.24
2.4: 0.31 0.02 0.00 0.01 0.14 0.03 0.03 0.28
2.6: 0.46 0.03 0.01 0.02 0.20 0.05 0.10 0.36
2.8: 0.49 0.03 0.01 0.02 0.23 0.05 0.09 0.40
3.0: 0.68 0.04 0.01 0.04 0.31 0.09 0.17 0.50
3.2: 0.73 0.05 0.01 0.04 0.31 0.11 0.23 0.51
3.4: 0.71 0.05 0.01 0.04 0.29 0.12 0.21 0.50
3.6: 0.70 0.06 0.02 0.05 0.24 0.14 0.27 0.42
3.8: 0.58 0.05 0.02 0.05 0.16 0.14 0.26 0.33
4.0: 0.57 0.05 0.02 0.05 0.12 0.16 0.24 0.33
4.2: 0.56 0.04 0.02 0.04 0.10 0.17 0.22 0.34
4.4: 0.57 0.04 0.02 0.04 0.10 0.20 0.21 0.36
4.6: 0.54 0.03 0.01 0.04 0.08 0.21 0.25 0.29
4.8: 0.62 0.03 0.02 0.05 0.09 0.25 0.25 0.37
5.0: 0.51 0.02 0.01 0.04 0.07 0.21 0.21 0.31
5.2: 0.50 0.02 0.02 0.04 0.05 0.22 0.23 0.27
5.4: 0.48 0.02 0.02 0.03 0.03 0.23 0.25 0.23
5.6: 0.48 0.02 0.02 0.03 0.03 0.22 0.22 0.26
5.8: 0.44 0.02 0.02 0.03 0.03 0.20 0.21 0.24
6.0: 0.46 0.01 0.02 0.03 0.02 0.20 0.26 0.21
6.2: 0.48 0.01 0.02 0.04 0.02 0.23 0.24 0.24
6.4: 0.46 0.01 0.02 0.04 0.02 0.21 0.20 0.25
6.6: 0.45 0.01 0.02 0.04 0.02 0.20 0.20 0.25
6.8: 0.43 0.01 0.02 0.04 0.02 0.19 0.19 0.24
7.0: 0.38 0.01 0.02 0.04 0.01 0.16 0.21 0.17
7.2: 0.38 0.01 0.02 0.04 0.01 0.16 0.19 0.19
7.4: 0.40 0.01 0.03 0.04 0.01 0.15 0.19 0.21
7.6: 0.37 0.01 0.02 0.04 0.01 0.13 0.20 0.17

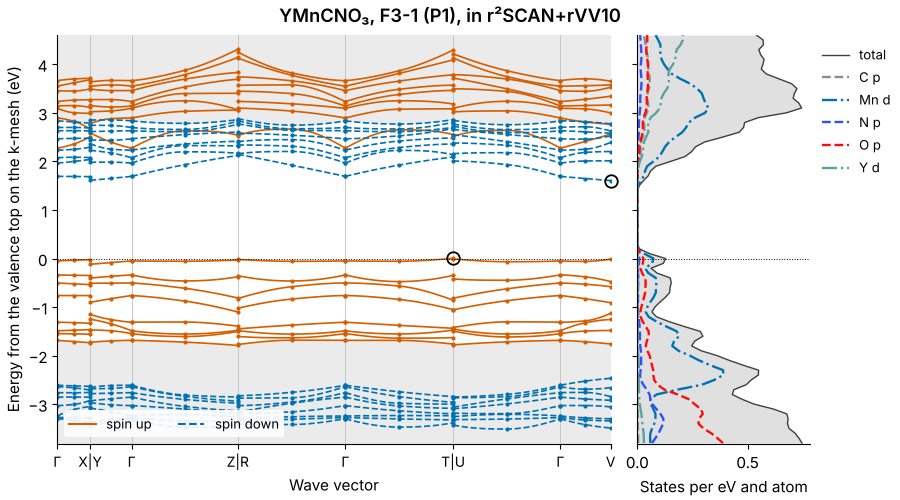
Bands and density of states of F3-1, in its cell of 28 atoms. The gap is 1.60 eV and indirect. The valence top lies at T with most weight on Mn d, and the conduction bottom at V with most on Mn d. Dots are calculated levels and lines join them in order of energy; only 16 bands round the valence top were kept for each spin, and any others lie in the grey areas. Rings mark the band edges.
